# Powder patterns and thermal motion: Zn4HI7, polymorph S24

DFT here is VASP in r²SCAN+rVV10.

The nominal charges in Zn4HI7 are Zn +2, H -1 and I -1.

The phonons here are calculated in the learned interatomic potential that was used for the structure search.

A powder pattern is how a laboratory would recognise the phase. The lines' places follow from the cell by Bragg's law, λ = 2d sin θ, and their strengths from the structure factor F = Σ f·exp(−2π² g·U·g)·exp(2πi g·r), summed over the atoms. Here g is the reciprocal vector of length 1/d, r an atom's place, U its tensor of mean square displacements, and f its scattering strength. For X-rays f starts at the atomic number and falls with sin θ/λ, and for neutrons it's a fixed length, which doesn't grow with the atomic number. Both come from standard tables for neutral, natural atoms. The wavelength is set to λ = 1.5406 Å (copper Kα₁) throughout.

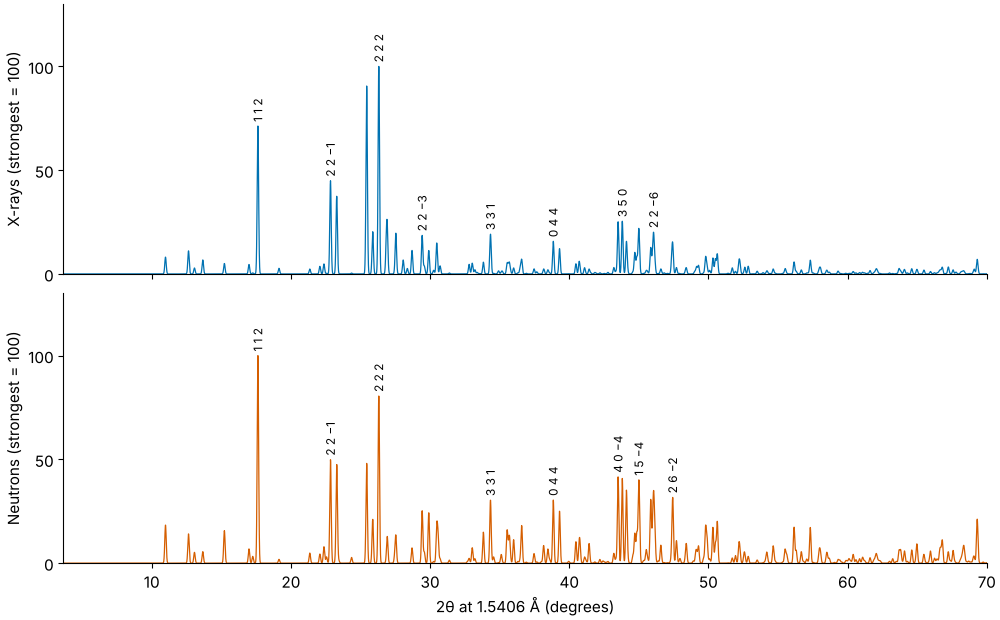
The calculated powder pattern of S24, for X-rays (top) and neutrons (bottom). Lines are given a full width of 0.12°, and some strong peaks are labelled, in the conventional cell of S24, by the reflection that adds the most at their top.

## Polymorph S24

DFT's static cell, in C2/c, has a = 10.239, b = 12.919 and c = 13.013 Å, with α = 90.0°, β = 92.4° and γ = 90.0°. The thermal strain comes from the learned potential's phonons in twelve strained cells. To first order it is the elastic compliance times Σ E·γ/V, where E is a mode's energy with its zero-point part, γ its Grüneisen tensor and V the volume. At 300 K that gives 0.40%, 0.20% and 2.08% along a, b and c. The cell then has a = 10.280, b = 12.945 and c = 13.283 Å, with α = 90.0°, β = 92.7° and γ = 90.0°, which is 2.7% larger in volume. The fractional coordinates are left as DFT's.

### Thermal motion

An atom of mass m has U = Σ E·e·e*/(m·ω²), averaged over the mesh's wave vectors and summed over the branches, where E is a mode's energy with its zero-point part and e the atom's part of its eigenvector. These come from the learned potential's harmonic phonons, on a mesh of 10×10×6. A finite mesh misses a little of the longest waves' motion. At 300 K the distinct sites have the following, in Å², with B = 8π²U for the mean.

| Element and Wyckoff letter | x | y | z | Least U | Middle | Greatest | Mean U | B |
| --- | --- | --- | --- | --- | --- | --- | --- | --- |
| H e | 0.5000 | 0.8665 | 0.2500 | 0.0404 | 0.0605 | 0.0823 | 0.0610 | 4.82 |
| Zn f | 0.5970 | 0.8241 | 0.3459 | 0.0234 | 0.0331 | 0.0389 | 0.0318 | 2.51 |
| Zn f | 0.1569 | 0.9042 | 0.6549 | 0.0211 | 0.0273 | 0.0314 | 0.0266 | 2.10 |
| I f | 0.5343 | 0.2839 | 0.5215 | 0.0223 | 0.0275 | 0.0507 | 0.0335 | 2.64 |
| I f | 0.3143 | 0.9838 | 0.0477 | 0.0186 | 0.0264 | 0.0600 | 0.0350 | 2.77 |
| I e | 0.5005 | 0.5267 | 0.7501 | 0.0215 | 0.0246 | 0.0833 | 0.0431 | 3.40 |
| I f | 0.7083 | 0.7877 | 0.7167 | 0.0231 | 0.0343 | 0.0464 | 0.0346 | 2.73 |

| T (K) | Mean U of H | Mean U of Zn | Mean U of I |
| --- | --- | --- | --- |
| 0 | 0.0247 | 0.0029 | 0.0027 |
| 100 | 0.0341 | 0.0102 | 0.0121 |
| 200 | 0.0469 | 0.0196 | 0.0238 |
| 300 | 0.0610 | 0.0292 | 0.0356 |
| 400 | 0.0762 | 0.0388 | 0.0474 |
| 600 | 0.1078 | 0.0581 | 0.0711 |
| 900 | 0.1569 | 0.0870 | 0.1065 |

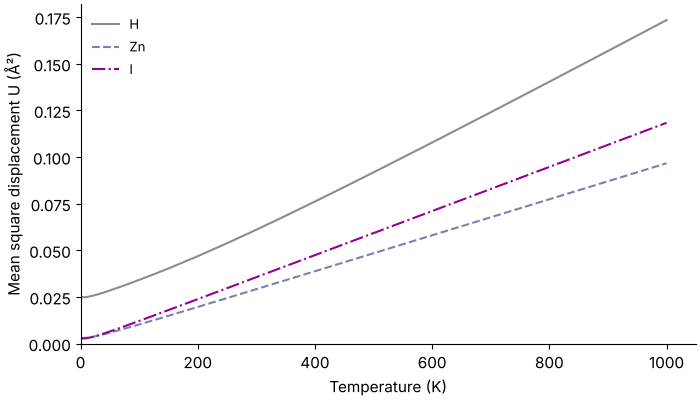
The harmonic mean square displacement along one direction in S24, averaged over directions and over each element's atoms. What remains at 0 K is zero-point motion.

### The strongest X-ray line, worked through

For 2 2 −2, d = 3.4978 Å, so 2θ = 25.44° and sin θ/λ = 0.1429 per Å. Each element's sum is over its atoms in the calculated cell of 24, and holds their phases and thermal factors.

| Element | f (electrons) | Sum, real part | Imaginary part |
| --- | --- | --- | --- |
| H | 0.73 | 0.195 | 0.000 |
| Zn | 26.38 | 3.663 | 0.000 |
| I | 46.19 | −12.229 | 0.000 |

Adding f times each sum gives |F| = 468.1 electrons. The line's strength is |F|² times the number of equivalent reflections, 4, times the Lorentz and polarisation factor (1 + cos²2θ)/(sin²θ·cos θ) = 38.4. Neutrons have the same form without the factor 1 + cos²2θ.

### Lines

From 2θ = 3.1° to 70°, 194 distinct reflections reach 1% of the strongest for X-rays or for neutrons. These are the 150 strongest. Reflections that overlap are listed apart.

| h k l | d (Å) | 2θ (°) | Equivalents | X-ray F (electrons) | X-ray strength (strongest = 100) | Neutron F (fm) | Neutron strength (strongest = 100) |
| --- | --- | --- | --- | --- | --- | --- | --- |
| 1 1 0 | 8.0444 | 10.99 | 4 | 59.2 | 9.0 | 12.1 | 18.3 |
| 1 1 −1 | 6.9956 | 12.64 | 4 | 79.9 | 12.3 | 12.2 | 14.1 |
| 1 1 1 | 6.7678 | 13.07 | 4 | 42.0 | 3.2 | 7.6 | 5.2 |
| 0 2 0 | 6.4725 | 13.67 | 2 | 95.2 | 7.5 | 11.7 | 5.5 |
| 0 2 1 | 5.8166 | 15.22 | 4 | 64.9 | 5.6 | 15.4 | 15.7 |
| 1 1 −2 | 5.2146 | 16.99 | 4 | 69.1 | 5.0 | 11.4 | 6.9 |
| 2 0 0 | 5.1341 | 17.26 | 2 | 32.7 | 0.5 | 11.2 | 3.3 |
| 1 1 2 | 5.0269 | 17.63 | 4 | 283.7 | 78.7 | 44.9 | 100.0 |
| 0 2 2 | 4.6322 | 19.14 | 4 | 60.2 | 3.0 | 6.6 | 1.8 |
| 2 0 −2 | 4.1568 | 21.36 | 2 | 89.1 | 2.6 | 16.9 | 4.9 |
| 2 2 0 | 4.0222 | 22.08 | 4 | 81.3 | 4.1 | 11.7 | 4.4 |
| 2 0 2 | 3.9702 | 22.37 | 2 | 133.2 | 5.3 | 22.4 | 7.8 |
| 1 1 −3 | 3.9382 | 22.56 | 4 | 23.5 | 0.3 | 9.9 | 3.0 |
| 2 2 −1 | 3.8897 | 22.84 | 4 | 294.4 | 49.6 | 40.8 | 49.8 |
| 1 1 3 | 3.8160 | 23.29 | 4 | 273.9 | 41.2 | 39.0 | 43.7 |
| 2 2 1 | 3.8100 | 23.33 | 4 | 16.3 | 0.1 | 12.8 | 4.7 |
| 0 2 3 | 3.6512 | 24.36 | 4 | 30.1 | 0.5 | 10.2 | 2.7 |
| 2 2 −2 | 3.4978 | 25.44 | 4 | 468.1 | 100.0 | 44.5 | 48.1 |
| 1 3 −2 | 3.4400 | 25.88 | 4 | 225.8 | 22.5 | 30.0 | 21.1 |
| 1 3 2 | 3.3839 | 26.32 | 4 | 332.5 | 47.0 | 27.9 | 17.7 |
| 2 2 2 | 3.3839 | 26.32 | 4 | 386.4 | 63.4 | 52.5 | 62.8 |
| 0 0 4 | 3.3171 | 26.86 | 2 | 262.8 | 14.1 | 8.6 | 0.8 |
| 3 1 0 | 3.3090 | 26.92 | 4 | 230.2 | 21.5 | 24.0 | 12.5 |
| 3 1 −1 | 3.2458 | 27.46 | 4 | 37.0 | 0.5 | 11.5 | 2.8 |
| 0 4 0 | 3.2363 | 27.54 | 2 | 334.1 | 21.5 | 35.1 | 12.8 |
| 3 1 1 | 3.1766 | 28.07 | 4 | 141.3 | 7.4 | 0.6 | 0.0 |
| 0 4 1 | 3.1439 | 28.37 | 4 | 89.5 | 2.9 | 1.6 | 0.0 |
| 1 1 −4 | 3.1078 | 28.70 | 4 | 188.1 | 12.5 | 19.5 | 7.4 |
| 2 2 −3 | 3.0326 | 29.43 | 4 | 245.3 | 20.2 | 36.8 | 24.9 |
| 3 1 −2 | 3.0169 | 29.59 | 4 | 110.6 | 4.0 | 16.9 | 5.2 |
| 1 3 −3 | 2.9854 | 29.91 | 4 | 196.1 | 12.4 | 36.9 | 24.3 |
| 0 2 4 | 2.9516 | 30.26 | 4 | 78.8 | 2.0 | 6.8 | 0.8 |
| 1 3 3 | 2.9306 | 30.48 | 4 | 230.0 | 16.4 | 31.5 | 17.1 |
| 2 2 3 | 2.9219 | 30.57 | 4 | 26.5 | 0.2 | 27.0 | 12.5 |
| 0 4 2 | 2.9083 | 30.72 | 4 | 112.5 | 3.9 | 10.7 | 1.9 |
| 2 0 4 | 2.7279 | 32.80 | 2 | 196.3 | 5.1 | 17.4 | 2.3 |
| 3 1 −3 | 2.7098 | 33.03 | 4 | 148.2 | 5.7 | 22.4 | 7.4 |
| 2 4 −1 | 2.6948 | 33.22 | 4 | 93.3 | 2.2 | 12.1 | 2.1 |
| 3 3 −1 | 2.6476 | 33.83 | 4 | 159.1 | 6.3 | 32.4 | 14.9 |
| 0 4 3 | 2.6114 | 34.31 | 4 | 89.3 | 1.9 | 16.1 | 3.6 |
| 3 3 1 | 2.6095 | 34.34 | 4 | 264.7 | 16.8 | 41.7 | 23.9 |
| 2 2 −4 | 2.6073 | 34.37 | 4 | 113.4 | 3.1 | 16.7 | 3.8 |
| 3 1 3 | 2.5930 | 34.56 | 4 | 36.1 | 0.3 | 14.8 | 3.0 |
| 2 4 −2 | 2.5537 | 35.11 | 4 | 55.5 | 0.7 | 17.4 | 4.0 |
| 1 3 4 | 2.5245 | 35.53 | 4 | 149.6 | 5.0 | 33.7 | 14.7 |
| 3 3 −2 | 2.5190 | 35.61 | 4 | 113.9 | 2.9 | 18.1 | 4.2 |
| 2 2 4 | 2.5135 | 35.69 | 4 | 150.8 | 5.0 | 27.7 | 9.9 |
| 1 5 0 | 2.5104 | 35.74 | 4 | 10.2 | 0.0 | 15.6 | 3.1 |
| 1 1 5 | 2.4926 | 36.00 | 4 | 121.4 | 3.2 | 29.9 | 11.3 |
| 1 5 1 | 2.4613 | 36.48 | 4 | 124.5 | 3.3 | 11.3 | 1.6 |
| 3 3 2 | 2.4545 | 36.58 | 4 | 188.9 | 7.5 | 37.8 | 17.5 |
| 3 1 −4 | 2.3984 | 37.47 | 4 | 117.1 | 2.7 | 19.8 | 4.6 |
| 1 5 −2 | 2.3572 | 38.15 | 4 | 82.6 | 1.3 | 13.8 | 2.2 |
| 4 0 2 | 2.3568 | 38.15 | 2 | 51.5 | 0.3 | 30.0 | 5.1 |
| 1 5 2 | 2.3387 | 38.46 | 4 | 108.1 | 2.2 | 24.4 | 6.7 |
| 0 4 4 | 2.3161 | 38.85 | 4 | 308.1 | 17.4 | 52.6 | 30.4 |
| 3 1 4 | 2.2907 | 39.30 | 4 | 274.6 | 13.5 | 48.1 | 25.0 |
| 1 3 −5 | 2.2268 | 40.48 | 4 | 180.2 | 5.4 | 31.8 | 10.3 |
| 4 2 2 | 2.2144 | 40.71 | 4 | 194.2 | 6.2 | 27.5 | 7.7 |
| 0 0 6 | 2.2114 | 40.77 | 2 | 109.3 | 1.0 | 37.0 | 6.9 |
| 1 5 −3 | 2.1944 | 41.10 | 4 | 143.2 | 3.3 | 17.0 | 2.9 |
| 2 2 5 | 2.1780 | 41.42 | 4 | 127.6 | 2.6 | 31.0 | 9.4 |
| 0 2 6 | 2.0924 | 43.20 | 4 | 153.4 | 3.4 | 22.8 | 4.7 |
| 2 4 4 | 2.0855 | 43.35 | 4 | 94.9 | 1.3 | 14.6 | 1.9 |
| 4 0 −4 | 2.0784 | 43.51 | 2 | 624.6 | 27.7 | 96.1 | 41.6 |
| 3 5 0 | 2.0648 | 43.81 | 4 | 441.5 | 27.3 | 67.0 | 39.9 |
| 0 4 5 | 2.0517 | 44.10 | 4 | 335.3 | 15.5 | 60.8 | 32.5 |
| 3 5 −1 | 2.0492 | 44.16 | 4 | 141.0 | 2.7 | 17.5 | 2.7 |
| 3 3 4 | 2.0483 | 44.18 | 4 | 43.8 | 0.3 | 16.7 | 2.5 |
| 3 5 1 | 2.0313 | 44.57 | 4 | 86.1 | 1.0 | 20.3 | 3.6 |
| 3 1 5 | 2.0253 | 44.71 | 4 | 290.4 | 11.3 | 40.4 | 14.0 |
| 5 1 −1 | 2.0192 | 44.85 | 4 | 255.3 | 8.7 | 40.6 | 14.1 |
| 1 5 −4 | 2.0133 | 44.99 | 4 | 399.5 | 21.0 | 61.4 | 32.0 |
| 4 4 0 | 2.0111 | 45.04 | 4 | 191.0 | 4.8 | 37.6 | 12.0 |
| 5 1 1 | 1.9911 | 45.52 | 4 | 93.8 | 1.1 | 25.8 | 5.5 |
| 4 4 1 | 1.9775 | 45.85 | 4 | 326.1 | 13.4 | 60.1 | 29.7 |
| 2 6 −1 | 1.9724 | 45.98 | 4 | 239.1 | 7.2 | 36.3 | 10.8 |
| 2 2 −6 | 1.9691 | 46.06 | 4 | 387.2 | 18.8 | 59.3 | 28.7 |
| 5 1 −2 | 1.9656 | 46.15 | 4 | 222.2 | 6.1 | 42.1 | 14.4 |
| 1 3 −6 | 1.9483 | 46.58 | 4 | 146.2 | 2.6 | 32.8 | 8.6 |
| 1 3 6 | 1.9177 | 47.37 | 4 | 250.1 | 7.3 | 27.0 | 5.7 |
| 2 6 −2 | 1.9150 | 47.44 | 4 | 338.1 | 13.4 | 61.3 | 29.1 |
| 4 4 2 | 1.9050 | 47.70 | 4 | 169.8 | 3.3 | 37.4 | 10.7 |
| 2 6 2 | 1.8955 | 47.96 | 4 | 16.7 | 0.0 | 16.4 | 2.1 |
| 3 1 −6 | 1.8789 | 48.41 | 4 | 162.6 | 3.0 | 33.8 | 8.6 |
| 5 3 0 | 1.8543 | 49.09 | 4 | 85.3 | 0.8 | 25.3 | 4.7 |
| 3 3 5 | 1.8519 | 49.16 | 4 | 179.1 | 3.5 | 19.8 | 2.9 |
| 5 3 −1 | 1.8474 | 49.29 | 4 | 203.7 | 4.5 | 33.1 | 7.9 |
| 1 5 −5 | 1.8346 | 49.65 | 4 | 70.8 | 0.5 | 18.0 | 2.3 |
| 1 1 7 | 1.8298 | 49.79 | 4 | 283.4 | 8.4 | 47.7 | 16.2 |
| 2 6 −3 | 1.8268 | 49.88 | 4 | 176.6 | 3.3 | 28.7 | 5.9 |
| 0 4 6 | 1.8256 | 49.92 | 4 | 107.9 | 1.2 | 28.6 | 5.8 |
| 1 7 0 | 1.8200 | 50.08 | 4 | 131.5 | 1.8 | 16.9 | 2.0 |
| 5 1 3 | 1.8118 | 50.32 | 4 | 286.9 | 8.4 | 48.1 | 16.2 |
| 5 3 −2 | 1.8061 | 50.49 | 4 | 258.7 | 6.8 | 27.8 | 5.4 |
| 1 7 −1 | 1.8052 | 50.52 | 4 | 97.6 | 1.0 | 24.7 | 4.2 |
| 2 6 3 | 1.8015 | 50.63 | 4 | 262.0 | 6.9 | 42.7 | 12.7 |
| 1 7 1 | 1.8010 | 50.64 | 4 | 175.7 | 3.1 | 26.9 | 5.0 |
| 3 1 6 | 1.8008 | 50.65 | 4 | 77.5 | 0.6 | 18.1 | 2.3 |
| 5 3 2 | 1.7663 | 51.71 | 4 | 183.1 | 3.2 | 19.2 | 2.5 |
| 1 7 −2 | 1.7590 | 51.94 | 4 | 120.6 | 1.4 | 23.4 | 3.6 |
| 1 7 2 | 1.7513 | 52.19 | 4 | 248.9 | 5.8 | 35.6 | 8.4 |
| 4 4 −4 | 1.7489 | 52.26 | 4 | 223.2 | 4.7 | 26.8 | 4.7 |
| 2 2 −7 | 1.7399 | 52.56 | 4 | 20.1 | 0.0 | 22.8 | 3.4 |
| 3 3 −6 | 1.7382 | 52.61 | 4 | 196.5 | 3.6 | 20.2 | 2.7 |
| 3 5 4 | 1.7307 | 52.86 | 4 | 212.0 | 4.1 | 22.5 | 3.3 |
| 2 6 4 | 1.6920 | 54.16 | 4 | 42.0 | 0.2 | 22.3 | 3.1 |
| 2 2 7 | 1.6905 | 54.22 | 4 | 121.6 | 1.3 | 21.2 | 2.8 |
| 3 1 −7 | 1.6783 | 54.64 | 4 | 122.2 | 1.3 | 23.2 | 3.3 |
| 1 7 3 | 1.6779 | 54.66 | 4 | 121.7 | 1.3 | 27.5 | 4.6 |
| 6 2 0 | 1.6545 | 55.50 | 4 | 162.1 | 2.2 | 31.3 | 5.9 |
| 6 2 −1 | 1.6511 | 55.62 | 4 | 22.9 | 0.0 | 22.7 | 3.1 |
| 4 0 6 | 1.6375 | 56.12 | 2 | 193.4 | 1.5 | 38.8 | 4.4 |
| 1 1 −8 | 1.6365 | 56.16 | 4 | 254.2 | 5.1 | 48.1 | 13.6 |
| 6 2 1 | 1.6326 | 56.31 | 4 | 114.2 | 1.0 | 29.1 | 5.0 |
| 6 2 −2 | 1.6229 | 56.67 | 4 | 165.0 | 2.1 | 30.8 | 5.5 |
| 0 8 1 | 1.6062 | 57.32 | 4 | 283.4 | 6.1 | 50.8 | 14.7 |
| 5 3 4 | 1.5898 | 57.96 | 4 | 158.0 | 1.9 | 26.2 | 3.8 |
| 4 2 6 | 1.5874 | 58.06 | 4 | 167.6 | 2.1 | 23.3 | 3.0 |
| 3 3 −7 | 1.5758 | 58.53 | 4 | 119.5 | 1.0 | 21.8 | 2.6 |
| 3 7 −3 | 1.5383 | 60.10 | 4 | 67.6 | 0.3 | 19.9 | 2.1 |
| 3 5 −6 | 1.5314 | 60.40 | 4 | 97.3 | 0.6 | 23.7 | 2.9 |
| 3 7 3 | 1.5158 | 61.09 | 4 | 72.9 | 0.4 | 19.5 | 2.0 |
| 1 5 7 | 1.5041 | 61.61 | 4 | 168.0 | 1.8 | 22.7 | 2.6 |
| 5 5 3 | 1.4941 | 62.07 | 4 | 179.0 | 2.0 | 24.5 | 3.0 |
| 5 5 −4 | 1.4693 | 63.24 | 4 | 64.4 | 0.3 | 20.8 | 2.1 |
| 1 1 −9 | 1.4598 | 63.70 | 4 | 207.9 | 2.6 | 33.9 | 5.6 |
| 7 1 0 | 1.4576 | 63.81 | 4 | 155.6 | 1.5 | 34.0 | 5.6 |
| 5 3 −6 | 1.4519 | 64.08 | 4 | 190.3 | 2.1 | 34.1 | 5.6 |
| 7 1 1 | 1.4415 | 64.60 | 4 | 210.7 | 2.6 | 35.1 | 5.9 |
| 3 3 −8 | 1.4347 | 64.95 | 4 | 112.4 | 0.7 | 28.4 | 3.8 |
| 6 2 −5 | 1.4338 | 64.99 | 4 | 178.1 | 1.8 | 36.0 | 6.1 |
| 1 9 0 | 1.4244 | 65.47 | 4 | 107.2 | 0.7 | 26.8 | 3.4 |
| 1 9 1 | 1.4152 | 65.95 | 4 | 153.0 | 1.3 | 35.2 | 5.7 |
| 7 1 2 | 1.4097 | 66.24 | 4 | 105.5 | 0.6 | 22.6 | 2.4 |
| 2 4 8 | 1.4028 | 66.62 | 4 | 161.4 | 1.4 | 33.3 | 5.1 |
| 3 7 −5 | 1.4013 | 66.69 | 4 | 140.2 | 1.1 | 24.3 | 2.7 |
| 2 2 −9 | 1.4012 | 66.70 | 4 | 75.7 | 0.3 | 22.5 | 2.3 |
| 1 7 6 | 1.3993 | 66.80 | 4 | 243.6 | 3.2 | 46.1 | 9.7 |
| 1 5 −8 | 1.3914 | 67.23 | 4 | 216.0 | 2.5 | 27.3 | 3.4 |
| 2 6 −7 | 1.3851 | 67.58 | 4 | 201.0 | 2.1 | 36.1 | 5.8 |
| 3 7 5 | 1.3731 | 68.25 | 4 | 133.9 | 0.9 | 25.6 | 2.9 |
| 7 3 −2 | 1.3718 | 68.32 | 4 | 117.5 | 0.7 | 28.5 | 3.6 |
| 5 7 −1 | 1.3714 | 68.35 | 4 | 118.7 | 0.7 | 28.8 | 3.6 |
| 3 1 −9 | 1.3702 | 68.41 | 4 | 89.3 | 0.4 | 25.1 | 2.8 |
| 6 4 4 | 1.3551 | 69.28 | 4 | 131.5 | 0.9 | 28.6 | 3.5 |
| 6 2 −6 | 1.3549 | 69.29 | 4 | 229.6 | 2.7 | 28.9 | 3.6 |
| 5 3 −7 | 1.3549 | 69.30 | 4 | 132.2 | 0.9 | 31.1 | 4.2 |
| 4 4 7 | 1.3544 | 69.33 | 4 | 187.2 | 1.8 | 40.8 | 7.2 |
| 5 7 −2 | 1.3542 | 69.33 | 4 | 199.8 | 2.0 | 30.6 | 4.0 |

## Limits

As a test, six supercells were drawn from the harmonic phonons' own distribution of displacements, with zero-point motion. This is the rms force that the harmonic constants miss in them, as a share of the whole, at the first of 100, 300 and 600 K where it passes 40%. A large share need not shift an element's mean frequency much.

| T (K) | All atoms of S24 | H | Zn | I |
| --- | --- | --- | --- | --- |
| 600 | 44% | 49% | 46% | 40% |

Texture, absorption, anomalous scattering and diffuse scattering are left out. In S24 44% of the rms force at 600 K isn't harmonic, so its values at that temperature and above are rough. No separate long-range electric term is added to the phonons, so the splitting of longitudinal from transverse optical modes is missing at Γ and rough near it. Ordinary hydrogen gives neutrons a large incoherent background, and the deuteride's strengths would differ.
